# Growing a film: the amorphous limit and substrates: Be6Si2SeCl24, polymorph F2

The nominal charges in Be6Si2SeCl24 are Be +2, Si +4, Se +4 and Cl -1.

Five copies of S1, of 99 atoms each, were melted in the learned potential at 1600 K, which is superheated and no melting point, and held there for 8 ps. Each liquid was relaxed as it stood, and also cooled from 1200 to 320 K at 27.5 K/ps and then relaxed.

To melt it, the crystal was expanded and heated in steps. The slowest element's mean square displacement in each step, as the median of the five, and then in each held liquid over its second half:
```
1200 K  1.68 Å²
1600 K  5.17 Å²
in the liquids: 14.0 7.0 5.9 4.9 14.6 Å²
```

Energies in meV/atom at 0 K. Strongest Bragg peak (S1 has 0.90; above 0.5 not counted as a glass). Share of the nominal anions bonded to another one.
```
melt  quench   E - E(S1)  V/V(S1)  Bragg peak  paired anions
   1  at once      +64.4     1.17        0.14           0.00
   2  at once      +33.0     1.13        0.24           0.00
   3  at once      +62.3     1.17        0.23           0.03
   4  at once      +76.0     1.16        0.12           0.03
   5  at once      +59.5     1.17        0.20           0.00
   1  cooled       +23.4     1.16        0.17           0.00
   2  cooled       +17.5     1.17        0.14           0.00
   3  cooled       +29.0     1.15        0.17           0.03
   4  cooled       +40.6     1.21        0.18           0.03
   5  cooled       +34.7     1.22        0.19           0.00
at once: 5 glasses, lowest +33.0, mean +59.0, standard deviation 15.9
cooled: 5 glasses, lowest +17.5, mean +29.0, standard deviation 9.1
```

The samples are small and were cooled in picoseconds, so a real amorphous film would lie lower, and the limit is an upper bound. The standard deviation is between melts, and leaves out the error of the potential. Only lattices were compared, with nothing calculated of the interface or of reactions at it. Matches in large cells often arise by chance.

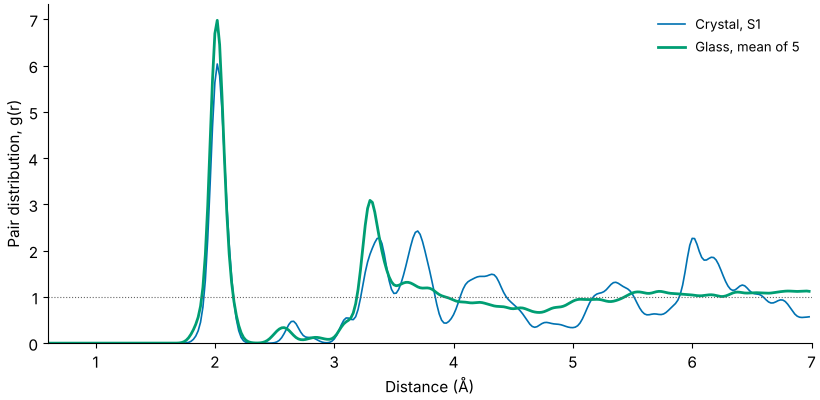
The pair distribution of all atoms in S1 and in the cooled glasses, broadened by 0.05 Å.

Each close polymorph's matches follow. Planes are indexed in the conventional cell on the first line, and a positive strain stretches the film.

```
F2: P1, a b c 6.129 9.572 14.186, angles 77.1 87.6 79.6, from DFT, at this ordering's positions with shared sites taken as one
substrate  face        film plane  cells, film:substrate  area (Å²)  film's strains (%)
LiF        (0 0 1)     (0 1 1)                      1:12       94.9  +2.63 -0.74
SiC        (0 0 0 1)   (0 1 -1)                     1:14      114.6  +2.27 -2.02
Al2O3      (0 0 0 1)   (0 0 1)                       2:6      117.2  +2.52 -0.92
substrates that match: 3 of 29
```

```
S12: P1, a b c 6.158 11.802 12.204, angles 72.0 79.1 80.7, from DFT
substrate  face        film plane  cells, film:substrate  area (Å²)  film's strains (%)
AlN        (0 0 0 1)   (0 1 -1)                     1:14      116.6  +1.27 -1.33
SiC        (0 0 0 1)   (0 1 -1)                     1:14      114.6  +0.37 -2.21
substrates that match: 2 of 29
```

```
F1: P1, a b c 6.018 11.710 11.959, angles 73.1 76.9 79.3, from DFT, at this ordering's positions with shared sites taken as one
substrate  face        film plane  cells, film:substrate  area (Å²)  film's strains (%)
MgO        (0 0 1)     (0 1 0)                       1:8       70.1  +2.10 -2.04
SiC        (0 0 0 1)   (0 1 -1)                     1:14      114.6  +2.89 +0.72
substrates that match: 2 of 29
```

```
S10: P1, a b c 6.139 9.642 14.151, angles 76.5 85.8 82.4, from DFT
substrate  face        film plane  cells, film:substrate  area (Å²)  film's strains (%)
CaF2       (0 0 1)     (0 0 1)                       2:8      117.2  +1.32 -1.45
Si         (0 0 1)     (0 0 1)                       2:8      118.1  +1.73 -1.05
GaP        (0 0 1)     (0 0 1)                       2:8      118.3  +1.82 -0.97
SiC        (0 0 0 1)   (0 1 -1)                     1:14      114.6  +1.92 -2.32
MgF2       (1 1 0)     (0 0 1)                       2:6      118.1  +2.48 -1.77
LaAlO3     (0 1 -1 2)  (0 0 1)                       2:4      114.4  +0.03 -2.59
substrates that match: 7 of 29, the first 6 shown
```

```
S8: P1, a b c 6.143 11.779 12.116, angles 102.3 102.5 102.2, from DFT
substrate  face        film plane  cells, film:substrate  area (Å²)  film's strains (%)
LiF        (0 0 1)     (0 0 1)                       1:9       71.2  +2.37 -1.70
BaF2       (0 0 1)     (0 1 1)                       1:6      114.1  +0.50 -0.71
KCl        (0 0 1)     (0 1 1)                       1:6      116.5  +1.55 +0.32
substrates that match: 3 of 29
```

```
S15: P1, a b c 6.306 9.689 14.935, angles 101.2 101.9 97.8, from DFT
substrate  face        film plane  cells, film:substrate  area (Å²)  film's strains (%)
AlN        (0 0 0 1)   (0 1 1)                      1:14      116.6  -1.37 -2.50
substrates that match: 1 of 29
```

```
S13: P1, a b c 6.277 9.569 15.029, angles 101.7 99.3 99.8, from DFT
substrate  face        film plane  cells, film:substrate  area (Å²)  film's strains (%)
Al2O3      (0 0 0 1)   (0 0 1)                       2:6      117.2  +0.59 -1.56
substrates that match: 1 of 29
```

```
S57: P1, a b c 6.136 9.856 14.276, angles 76.3 84.3 83.5, from DFT
substrate  face        film plane  cells, film:substrate  area (Å²)  film's strains (%)
GaP        (0 0 1)     (0 0 1)                       2:8      118.3  -0.18 -1.37
Si         (0 0 1)     (0 0 1)                       2:8      118.1  -0.26 -1.45
CaF2       (0 0 1)     (0 0 1)                       2:8      117.2  -0.66 -1.85
AlN        (0 0 0 1)   (0 1 -1)                     1:14      116.6  +2.90 -2.82
LaAlO3     (0 1 -1 2)  (0 0 1)                       2:4      114.4  -1.92 -2.99
MgF2       (1 1 0)     (0 0 1)                       2:6      118.1  +1.33 -3.00
substrates that match: 6 of 29
```

```
S73: P1, a b c 6.381 9.675 15.011, angles 103.8 100.2 97.7, from DFT
substrates that match: 0 of 29
```

```
S11: P1, a b c 9.315 9.446 11.150, angles 87.1 87.5 64.5, from DFT
substrate  face        film plane  cells, film:substrate  area (Å²)  film's strains (%)
KTaO3      (1 1 1)     (1 1 0)                       1:4      109.9  +1.04 -2.63
SrTiO3     (1 1 1)     (1 0 0)                       1:4      105.2  +2.80 -2.70
MgAl2O4    (1 1 1)     (1 1 0)                       1:4      112.6  +2.32 -1.40
substrates that match: 3 of 29
```

```
S9: P1, a b c 9.206 9.260 12.185, angles 103.9 100.1 113.3, from DFT
substrate  face        film plane  cells, film:substrate  area (Å²)  film's strains (%)
Cu         (1 1 1)     (0 1 -1)                     1:20      109.8  +0.10 -1.58
CdTe       (1 1 1)     (0 1 0)                       1:6      110.6  +0.77 -0.66
Pt         (1 1 1)     (1 -1 0)                     1:17      113.6  +1.21 -2.01
substrates that match: 3 of 29
```

```
S79: P1, a b c 6.324 9.919 14.232, angles 102.8 93.7 97.1, from DFT
substrate  face        film plane  cells, film:substrate  area (Å²)  film's strains (%)
LiF        (0 0 1)     (0 0 1)                       1:8       63.3  +2.23 -0.58
KCl        (0 0 1)     (0 1 1)                       1:6      116.5  -0.92 -2.53
substrates that match: 2 of 29
```

```
S189: P1, a b c 6.138 9.727 14.921, angles 103.3 94.3 96.5, from DFT
substrate  face        film plane  cells, film:substrate  area (Å²)  film's strains (%)
LiF        (0 0 1)     (0 1 0)                      1:12       94.9  +2.59 +1.29
GaP        (0 0 1)     (0 0 1)                       2:8      118.3  +0.90 -1.15
Si         (0 0 1)     (0 0 1)                       2:8      118.1  +0.82 -1.23
MgF2       (1 1 0)     (0 1 1)                       1:6      118.1  -0.53 -1.28
CaF2       (0 0 1)     (0 0 1)                       2:8      117.2  +0.41 -1.63
LaAlO3     (0 1 -1 2)  (0 0 1)                       2:4      114.4  -0.81 -2.82
substrates that match: 6 of 29
```

Those substrates' conventional cells, in Å, as relaxed in r²SCAN+rVV10:
```
LiF      Fm-3m     3.977 3.977 3.977
SiC      P6_3mc    3.074 3.074 10.063
Al2O3    R-3c      4.750 4.750 12.962
AlN      P6_3mc    3.101 3.101 4.969
MgO      Fm-3m     4.187 4.187 4.187
CaF2     Fm-3m     5.413 5.413 5.413
Si       Fd-3m     5.434 5.434 5.434
GaP      F-43m     5.439 5.439 5.439
MgF2     P4_2/mnm  4.595 4.595 3.030
LaAlO3   R-3c      5.351 5.351 13.075
BaF2     Fm-3m     6.166 6.166 6.166
KCl      Fm-3m     6.230 6.230 6.230
KTaO3    Pm-3m     3.982 3.982 3.982
SrTiO3   Pm-3m     3.897 3.897 3.897
MgAl2O4  Fd-3m     8.064 8.064 8.064
Cu       Fm-3m     3.561 3.561 3.561
CdTe     F-43m     6.523 6.523 6.523
Pt       Fm-3m     3.929 3.929 3.929
```
